# Thermoelectric transport: Zr5Se4Xe12N24Cl12, polymorph S41

The bands are VASP's, in r²SCAN, with a Hubbard U where the polymorph has one.

The nominal charges in Zr5Se4Xe12N24Cl12 are Zr +4, Se +4, Xe +4, N -3 and Cl -1.

## Thermoelectric transport in Zr5Se4Xe12N24Cl12 (S41)

The values are those of state S41, which stands for the polymorph. The bands, and any rates of scattering, are those of the calculation of the carriers.

### From the bands alone

The Seebeck coefficient S is the mean entropy that a carrier takes with it, over its charge. It depends on how the time between collisions changes with energy, and not on its size, so with few carriers, all of one kind, the bands nearly settle it. Rigid bands are filled to each doping. Two simple models show how much it hangs on the scattering: one time for all carriers, and a rate in proportion to the density of states, as sound waves give. σ/τ is the conductivity for each second of that one time. A mean S is tr(σS)/tr σ, in which each direction counts by its conductivity, so off-diagonal terms can put it outside the three entries shown. The second model's rate can turn the sign of S, which is that model's doing and no prediction. Where heat excites about as many carriers as the doping gives, electrons and holes cancel in S, which then hangs on the gap and on the ratio of their times.

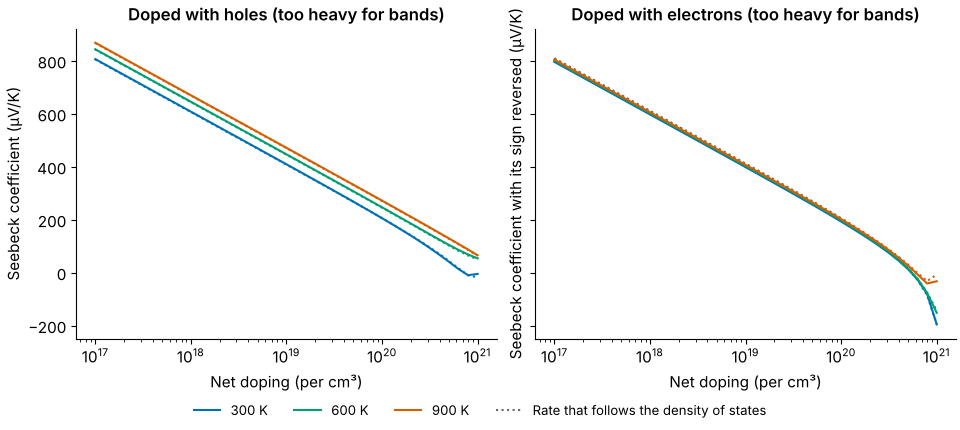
The Seebeck coefficient of Zr5Se4Xe12N24Cl12 (S41) from its bands alone, for grains side by side. Solid lines give every carrier the same time between collisions, and dotted ones a rate of scattering in proportion to the density of states. Where the carriers are too heavy for bands, the values are only formal.

With holes, which are too heavy for band transport, so that these are formal values, BoltzTraP2's sums give the following, with S in μV/K:

| T (K) | Net doping per cm³ | Fermi level into the band (eV) | S xx | S yy | S zz | Mean S | Mean S in the second model | σ/τ (S/(m s)) |
| --- | --- | --- | --- | --- | --- | --- | --- | --- |
| 300 | 10¹⁷ | −0.213 | +812 | +791 | +793 | +807 | +805 | 1.80×10¹⁴ |
| 300 | 3×10¹⁷ | −0.185 | +717 | +696 | +698 | +712 | +711 | 5.40×10¹⁴ |
| 300 | 10¹⁸ | −0.154 | +614 | +592 | +594 | +608 | +607 | 1.80×10¹⁵ |
| 300 | 3×10¹⁸ | −0.125 | +519 | +498 | +499 | +514 | +512 | 5.38×10¹⁵ |
| 300 | 10¹⁹ | −0.094 | +415 | +394 | +395 | +409 | +408 | 1.78×10¹⁶ |
| 300 | 3×10¹⁹ | −0.065 | +319 | +298 | +300 | +314 | +313 | 5.27×10¹⁶ |
| 300 | 10²⁰ | −0.031 | +211 | +192 | +192 | +206 | +206 | 1.66×10¹⁷ |
| 300 | 3×10²⁰ | +0.005 | +103 | +91 | +85 | +99 | +101 | 4.10×10¹⁷ |
| 300 | 10²¹ | +0.077 | +16 | +27 | −104 | −5 | −18 | 4.66×10¹⁷ |
| 600 | 10¹⁷ | −0.458 | +852 | +844 | +815 | +844 | +843 | 9.69×10¹³ |
| 600 | 3×10¹⁷ | −0.402 | +758 | +749 | +720 | +749 | +748 | 2.91×10¹⁴ |
| 600 | 10¹⁸ | −0.339 | +654 | +646 | +617 | +646 | +644 | 9.69×10¹⁴ |
| 600 | 3×10¹⁸ | −0.282 | +559 | +551 | +522 | +551 | +550 | 2.90×10¹⁵ |
| 600 | 10¹⁹ | −0.220 | +455 | +447 | +418 | +447 | +446 | 9.63×10¹⁵ |
| 600 | 3×10¹⁹ | −0.162 | +360 | +352 | +322 | +352 | +351 | 2.85×10¹⁶ |
| 600 | 10²⁰ | −0.097 | +256 | +248 | +215 | +247 | +246 | 9.07×10¹⁶ |
| 600 | 3×10²⁰ | −0.032 | +160 | +154 | +110 | +150 | +148 | 2.37×10¹⁷ |
| 600 | 10²¹ | +0.065 | +68 | +65 | −37 | +54 | +50 | 4.88×10¹⁷ |
| 900 | 10¹⁷ | −0.715 | +877 | +877 | +833 | +869 | +867 | 6.57×10¹³ |
| 900 | 3×10¹⁷ | −0.629 | +782 | +783 | +738 | +774 | +773 | 1.97×10¹⁴ |
| 900 | 10¹⁸ | −0.536 | +678 | +679 | +634 | +670 | +669 | 6.57×10¹⁴ |
| 900 | 3×10¹⁸ | −0.451 | +584 | +584 | +539 | +575 | +574 | 1.97×10¹⁵ |
| 900 | 10¹⁹ | −0.357 | +480 | +481 | +435 | +472 | +470 | 6.54×10¹⁵ |
| 900 | 3×10¹⁹ | −0.271 | +385 | +386 | +340 | +377 | +375 | 1.94×10¹⁶ |
| 900 | 10²⁰ | −0.175 | +281 | +282 | +233 | +272 | +271 | 6.25×10¹⁶ |
| 900 | 3×10²⁰ | −0.080 | +184 | +188 | +131 | +175 | +174 | 1.69×10¹⁷ |
| 900 | 10²¹ | +0.047 | +75 | +87 | −2 | +66 | +65 | 3.97×10¹⁷ |

With four different tenths of the k-points left out of the fit, the mean S at 300 K and 10¹⁹ holes per cm³ is +409.3, +409.3, +409.6 and +409.4.

With electrons, which are too heavy for band transport, so that these are formal values, BoltzTraP2's sums give the following, with S in μV/K:

| T (K) | Net doping per cm³ | Fermi level into the band (eV) | S xx | S yy | S zz | Mean S | Mean S in the second model | σ/τ (S/(m s)) |
| --- | --- | --- | --- | --- | --- | --- | --- | --- |
| 300 | 10¹⁷ | −0.209 | −796 | −747 | −810 | −796 | −810 | 5.24×10¹⁴ |
| 300 | 3×10¹⁷ | −0.181 | −702 | −652 | −715 | −702 | −715 | 1.57×10¹⁵ |
| 300 | 10¹⁸ | −0.149 | −598 | −548 | −612 | −598 | −611 | 5.23×10¹⁵ |
| 300 | 3×10¹⁸ | −0.121 | −503 | −453 | −517 | −503 | −517 | 1.57×10¹⁶ |
| 300 | 10¹⁹ | −0.089 | −399 | −349 | −413 | −399 | −412 | 5.21×10¹⁶ |
| 300 | 3×10¹⁹ | −0.060 | −303 | −253 | −319 | −303 | −316 | 1.55×10¹⁷ |
| 300 | 10²⁰ | −0.025 | −193 | −144 | −215 | −193 | −205 | 4.96×10¹⁷ |
| 300 | 3×10²⁰ | +0.017 | −80 | −37 | −120 | −80 | −88 | 1.27×10¹⁸ |
| 300 | 10²¹ | +0.133 | +195 | −70 | +132 | +195 | +196 | 4.84×10¹⁷ |
| 600 | 10¹⁷ | −0.440 | −801 | −1005 | −826 | −801 | −806 | 3.36×10¹⁴ |
| 600 | 3×10¹⁷ | −0.383 | −706 | −911 | −731 | −706 | −711 | 1.01×10¹⁵ |
| 600 | 10¹⁸ | −0.321 | −602 | −807 | −627 | −602 | −607 | 3.36×10¹⁵ |
| 600 | 3×10¹⁸ | −0.264 | −508 | −713 | −532 | −508 | −512 | 1.01×10¹⁶ |
| 600 | 10¹⁹ | −0.201 | −403 | −612 | −428 | −403 | −408 | 3.34×10¹⁶ |
| 600 | 3×10¹⁹ | −0.143 | −307 | −524 | −332 | −307 | −312 | 9.87×10¹⁶ |
| 600 | 10²⁰ | −0.076 | −198 | −447 | −224 | −198 | −202 | 3.11×10¹⁷ |
| 600 | 3×10²⁰ | −0.003 | −84 | −438 | −115 | −84 | −87 | 7.63×10¹⁷ |
| 600 | 10²¹ | +0.180 | +152 | −418 | +144 | +151 | +143 | 3.51×10¹⁷ |
| 900 | 10¹⁷ | −0.677 | −805 | −1187 | −823 | −805 | −808 | 2.38×10¹⁴ |
| 900 | 3×10¹⁷ | −0.592 | −710 | −1092 | −728 | −710 | −713 | 7.15×10¹⁴ |
| 900 | 10¹⁸ | −0.498 | −606 | −989 | −625 | −606 | −610 | 2.38×10¹⁵ |
| 900 | 3×10¹⁸ | −0.413 | −511 | −894 | −530 | −511 | −515 | 7.14×10¹⁵ |
| 900 | 10¹⁹ | −0.319 | −407 | −790 | −426 | −407 | −410 | 2.37×10¹⁶ |
| 900 | 3×10¹⁹ | −0.232 | −311 | −696 | −330 | −311 | −314 | 6.98×10¹⁶ |
| 900 | 10²⁰ | −0.132 | −202 | −593 | −221 | −202 | −205 | 2.19×10¹⁷ |
| 900 | 3×10²⁰ | −0.027 | −91 | −494 | −110 | −91 | −94 | 5.33×10¹⁷ |
| 900 | 10²¹ | +0.204 | +34 | −264 | +100 | +32 | +7 | 4.25×10¹⁷ |

With four different tenths of the k-points left out of the fit, the mean S at 300 K and 10¹⁹ electrons per cm³ is −398.7, −398.8, −399.0 and −398.8.

### Limits

The error bar on a Seebeck coefficient from the bands alone is its largest change when a tenth of the k-points is left out of the fit. That covers the sampling alone, and not the functional or the model. The calculation of S41's vibrations gave no static permittivity, so its carriers' coupling to them isn't given. Spin–orbit coupling is left out of S41, though heavy elements make up much of a band edge in the run that relaxed the cell, so that side's mass is uncertain. No power factor is given for holes. The holes' conductivity mass is over 3 electron masses, so they would go only about an atomic spacing between collisions, and band transport doesn't describe them. No power factor is given for electrons. The electrons' conductivity mass is over 3 electron masses, so they would go only about an atomic spacing between collisions, and band transport doesn't describe them. The holes are so heavy that they may hop, and the Seebeck coefficient of a band then doesn't apply. The electrons are so heavy that they may hop, and the Seebeck coefficient of a band then doesn't apply. The bands are taken as rigid, and as they are at 0 K. Whether the crystal can be doped so far, or survives these temperatures, isn't decided here.
